# Band edges against the vacuum: K2AgPb3AuO6, polymorph F3

The nominal charges in K2AgPb3AuO6 are K +1, Ag +1, Pb +2, Au +3 and O -2.

## Set-up

The slabs are cut from F3-20, the ordering of polymorph F3 that stands for the most weight at 300 K, 52%. The slabs are those of the surface energies, with the same indices.

A crystal's levels have no zero of their own, so a slab ties them to the vacuum. A thin slab's own levels are moved by its faces and by confinement, so the crystal's edges are carried into it instead, by the potential at the cores of the atoms in its middle. The ionisation energy runs from the valence top to the vacuum, and the electron affinity from the conduction bottom. Both depend on the face, through its dipole.

## The crystal

In r²SCAN+rVV10 on a 4×4×1 mesh, VASP printed the potential at each atom's core, and the levels at the k-points of the two edges:

```
 average (electrostatic) potential at core
       1-120.1959       2-120.2051       3-119.9755       4-120.0190       5-120.1294
       6-120.1277       7-120.2096       8-120.3264       9-120.0266      10-120.2782
      11-120.1295      12-120.1813      13-120.0607      14-120.0599      15-120.3079
      16-120.2488      17-120.1726      18-120.1598      19-120.0693      20-119.9513
      21-120.2503      22-120.0033      23-120.1614      24-120.1220      25 -82.3844
      26 -82.2179      27 -82.4680      28 -82.2464      29 -82.4236      30 -82.2835
      31 -82.3761      32 -82.2745      33 -95.4623      34 -95.3989      35 -95.4555
      36 -95.4975      37 -95.6975      38 -95.6759      39 -95.6996      40 -95.7387
      41 -57.3481      42 -57.3520      43 -57.2181      44 -57.4107      45 -57.3485
      46 -57.2953      47 -57.3766      48 -57.3785      49 -57.2552      50 -57.3343
      51 -57.3753      52 -57.1835

 k-point     6 :       0.5000    0.2500    0.0000
  band No.  band energies     occupation 
    278       2.7144      2.00000
    279       2.8100      2.00000
    280       2.9891      2.00000
    281       5.1972      0.00000
    282       5.2425      0.00000
    283       5.2724      0.00000

 k-point     8 :       0.0000    0.5000    0.0000
  band No.  band energies     occupation 
    278       2.7851      2.00000
    279       2.7990      2.00000
    280       2.8852      2.00000
    281       4.7231      0.00000
    282       5.1197      0.00000
    283       5.1313      0.00000
```

The highest filled level is 2.989 eV and the lowest empty one 4.723, on the crystal's own zero. The band structure of this state, which has more k-points and is given with its DFT results, found its top 0.000 eV above the mesh's, so at 2.989 eV, and a gap of 1.734.

## The (102) face

The slab has 104 atoms in 2 repeats of the crystal, and as cut is 12.6 Å thick. No thicker one was run in DFT.

This is VASP's electrostatic energy of an electron, averaged over planes, on the slab's own zero. Each pair is a height above the slab's middle in Å and the energy in eV.

```
−13.59 3.281; −13.09 3.281; −12.59 3.281; −12.09 3.281; −11.59 3.281; −11.09 3.281; −10.59 3.282; −10.09 3.282; −9.59 3.282; −9.09 3.282; −8.59 3.281; −8.09 3.277; −7.59 3.255; −7.09 3.109; −6.59 2.348; −6.09 1.073; −5.59 0.644; −5.09 −1.610; −4.59 −3.976; −4.09 −3.310; −3.59 −4.894; −3.09 −4.525; −2.59 −3.148; −2.09 −4.615; −1.59 −3.971; −1.09 −4.417; −0.59 −5.127; −0.09 −4.051; 0.41 −4.987; 0.91 −5.018; 1.41 −4.198; 1.91 −5.342; 2.41 −4.662; 2.91 −4.763; 3.41 −5.393; 3.91 −4.102; 4.41 −4.760; 4.91 −3.612; 5.41 −1.375; 5.91 −0.766; 6.41 1.417; 6.91 2.382; 7.41 2.637; 7.91 2.696; 8.41 2.710; 8.91 2.712; 9.41 2.712; 9.91 2.712; 10.41 2.711; 10.91 2.710; 11.41 2.710; 11.91 2.709; 12.41 2.708; 12.91 2.708; 13.41 2.707
```

The vacuum level, read 1.5 Å from the cell's edge, is 3.281 eV below the slab and 2.708 above it. It changes by 0.001 eV over the next 0.7 Å inward.

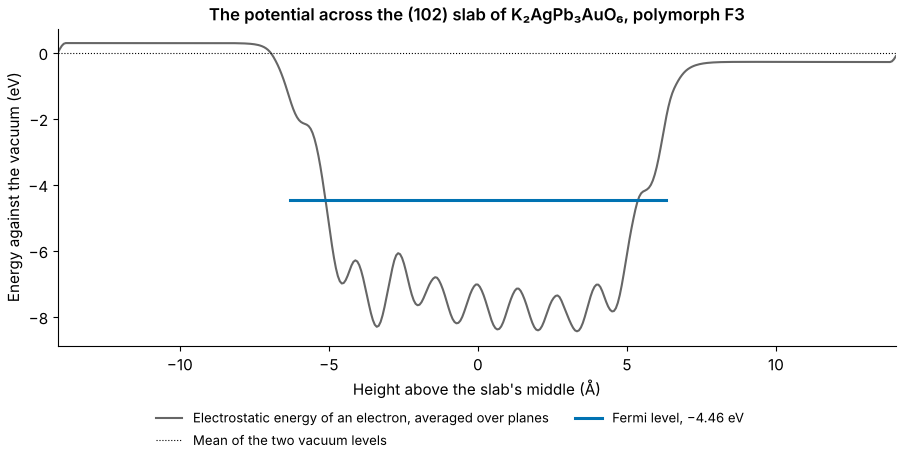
The potential across the (102) slab in r²SCAN+rVV10, with its Fermi level. The step at the cell's edge is the dipole correction.

At each point of the relaxation the driver returned the mean vacuum level and the held cores' mean potential, in eV.

| Point | Vacuum | Cores | Difference |
| --- | --- | --- | --- |
| 1 | 2.977 | −101.286 | 104.263 |
| 2 | 2.995 | −101.310 | 104.305 |

```
 E-fermi :  -1.4611     XC(G=0):  -4.5434     alpha+bet : -5.2820
```

The slab's Fermi level is −1.461 eV, so its work function is 4.74 and 4.17 eV below and above. The crystal has a gap and this slab has none, so the face's own states hold the Fermi level, and it gives no band edges.

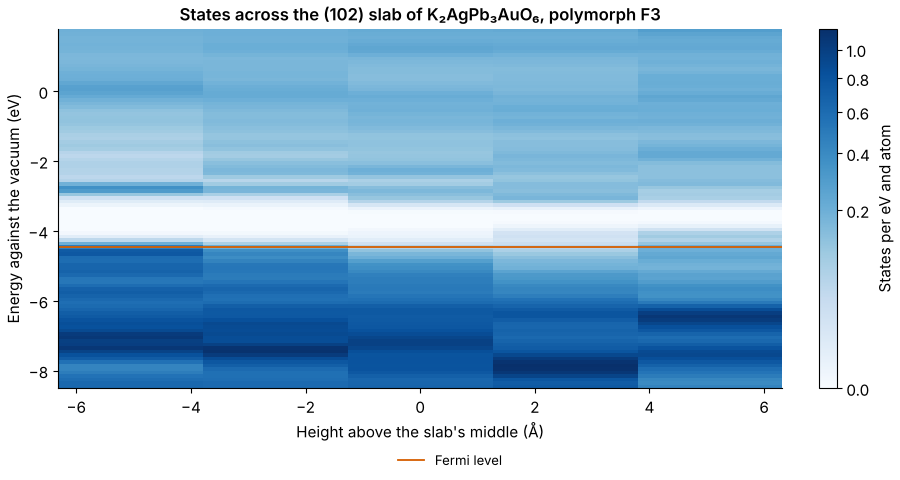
The density of states in slices across the (102) slab in r²SCAN+rVV10, counting only what lies within the atoms' spheres, with each atom shared between its two nearest slices. It comes from a 3×1×1 mesh with each level broadened by a Gaussian of 0.1 eV, so edges are blurred and a wide band can show false dips. The colour scale is stretched at its low end, so that faint states show.

## Other orderings of this polymorph

### F3-1

It stands for 33% of the weight at 300 K. For its crystal VASP printed:

```
 average (electrostatic) potential at core
       1-120.0535       2-120.0560       3-120.2249       4-120.2269       5-120.1501
       6-120.1506       7-120.0556       8-120.0572       9-120.2269      10-120.2285
      11-120.1512      12-120.1515      13-120.0552      14-120.0554      15-120.2271
      16-120.2269      17-120.1513      18-120.1507      19-120.0537      20-120.0533
      21-120.2248      22-120.2265      23-120.1507      24-120.1494      25 -82.4191
      26 -82.2602      27 -82.4203      28 -82.2633      29 -82.4215      30 -82.2617
      31 -82.4194      32 -82.2589      33 -95.4390      34 -95.4411      35 -95.4397
      36 -95.4374      37 -95.7198      38 -95.7211      39 -95.7209      40 -95.7196
      41 -57.3682      42 -57.3670      43 -57.2401      44 -57.3702      45 -57.3685
      46 -57.2407      47 -57.3689      48 -57.3677      49 -57.2393      50 -57.3674
      51 -57.3667      52 -57.2387

 k-point     6 :       0.5000    0.2500    0.0000
  band No.  band energies     occupation 
    278       2.7369      2.00000
    279       2.7523      2.00000
    280       2.9745      2.00000
    281       5.2202      0.00000
    282       5.2457      0.00000
    283       5.2467      0.00000

 k-point     8 :       0.0000    0.5000    0.0000
  band No.  band energies     occupation 
    278       2.7929      2.00000
    279       2.7931      2.00000
    280       2.8790      2.00000
    281       4.7352      0.00000
    282       5.1516      0.00000
    283       5.1519      0.00000
```

With the k-points of its band structure as well, its valence top is 2.974 eV, and its gap is 1.760 eV.

#### The (011) face of F3-1

The slab has 104 atoms in 1 repeat of the crystal, and as cut is 22.8 Å thick. No thicker one was run in DFT.

This is VASP's electrostatic energy of an electron, averaged over planes, on the slab's own zero. Each pair is a height above the slab's middle in Å and the energy in eV.

```
−18.67 3.276; −18.17 3.276; −17.67 3.277; −17.17 3.278; −16.67 3.279; −16.17 3.280; −15.67 3.282; −15.17 3.284; −14.67 3.286; −14.17 3.287; −13.67 3.287; −13.17 3.279; −12.67 3.234; −12.17 2.957; −11.67 1.255; −11.17 −0.355; −10.67 −0.512; −10.17 −0.403; −9.67 −0.974; −9.17 −3.652; −8.67 −5.097; −8.17 −6.075; −7.67 −3.900; −7.17 1.604; −6.67 0.667; −6.17 −2.361; −5.67 −6.545; −5.17 −1.704; −4.67 0.615; −4.17 0.964; −3.67 −3.650; −3.17 −5.498; −2.67 −5.369; −2.17 −4.731; −1.67 −0.055; −1.17 0.978; −0.67 −0.506; −0.17 −5.886; 0.33 −4.134; 0.83 0.155; 1.33 1.375; 1.83 −1.668; 2.33 −5.391; 2.83 −5.156; 3.33 −5.435; 3.83 −1.955; 4.33 1.395; 4.83 0.233; 5.33 −3.768; 5.83 −6.138; 6.33 −0.807; 6.83 0.605; 7.33 0.075; 7.83 −4.769; 8.33 −5.319; 8.83 −5.488; 9.33 −3.122; 9.83 0.321; 10.33 −0.652; 10.83 −1.015; 11.33 0.409; 11.83 2.941; 12.33 3.517; 12.83 3.610; 13.33 3.630; 13.83 3.635; 14.33 3.635; 14.83 3.635; 15.33 3.634; 15.83 3.633; 16.33 3.632; 16.83 3.631; 17.33 3.630; 17.83 3.629; 18.33 3.629; 18.83 3.629
```

The vacuum level, read 1.5 Å from the cell's edge, is 3.277 eV below the slab and 3.630 above it. It changes by 0.001 eV over the next 0.7 Å inward.

VASP printed the potential at each atom's core, and the levels at the k-points of the slab's highest filled one and its lowest empty one:

```
 average (electrostatic) potential at core
       1-122.2123       2-122.4233       3-122.5656       4-122.5757       5-122.6413
       6-122.7931       7-122.6134       8-122.6253       9-122.5727      10-122.6985
      11-122.3827      12-122.4556      13-122.4607      14-122.4300      15-122.5357
      16-122.5335      17-122.6129      18-122.6110      19-122.6070      20-122.6194
      21-122.5368      22-122.5318      23-122.4385      24-122.4440      25-122.4460
      26-122.4415      27-122.5338      28-122.5496      29-122.6183      30-122.6102
      31-122.6179      32-122.6084      33-122.5332      34-122.5407      35-122.4598
      36-122.4247      37-122.4341      38-122.3603      39-122.4852      40-122.5515
      41-122.5479      42-122.5788      43-122.7756      44-122.6228      45-122.5298
      46-122.5488      47-122.3704      48-122.0742      49 -85.8443      50 -85.8814
      51 -84.7321      52 -84.7429      53 -84.7474      54 -84.6329      55 -84.6545
      56 -84.6462      57 -84.8093      58 -84.8115      59 -84.5451      60 -84.6022
      61 -84.7539      62 -84.8286      63 -85.6757      64 -85.6069      65 -98.4079
      66 -97.8096      67 -97.9389      68 -97.8333      69 -97.8234      70 -97.9067
      71 -97.8023      72 -98.2568      73 -98.1384      74 -98.5288      75 -98.1036
      76 -98.1202      77 -98.1201      78 -98.1055      79 -98.4375      80 -98.0127
      81 -59.8028      82 -59.9885      83 -59.6341      84 -59.7216      85 -59.7434
      86 -59.7740      87 -59.7486      88 -59.7489      89 -59.6227      90 -59.6328
      91 -59.7549      92 -59.7556      93 -59.7544      94 -59.7589      95 -59.6336
      96 -59.6210      97 -59.7585      98 -59.7746      99 -59.7461     100 -59.7443
     101 -59.6405     102 -59.5620     103 -59.7675     104 -59.8745

 k-point     1 :       0.0000    0.0000    0.0000
  band No.  band energies     occupation 
    558       0.4185      2.00000
    559       0.4842      2.00000
    560       0.5386      2.00000
    561       1.8347      0.00000
    562       1.8889      0.00000
    563       2.6411      0.00000

 k-point     3 :       0.0000    0.5000    0.0000
  band No.  band energies     occupation 
    558       0.3808      2.00000
    559       0.4072      2.00000
    560       0.4259      2.00000
    561       1.8257      0.00000
    562       1.8935      0.00000
    563       2.6803      0.00000
```

The potential at each atom's core, in eV, is compared with that at the same site of the crystal. The atoms marked as inner give the shift between the two zeros, and the others show how far the face's influence reaches.

| Atom | Height (Å) | In the slab | In the crystal | Shift | Inner |
| --- | --- | --- | --- | --- | --- |
| K 50 | −11.30 | −85.881 | −82.263 | −3.618 |  |
| K 49 | −11.24 | −85.844 | −82.263 | −3.581 |  |
| Ag 65 | −10.53 | −98.408 | −95.441 | −2.967 |  |
| O 2 | −10.41 | −122.423 | −120.056 | −2.368 |  |
| O 1 | −10.40 | −122.212 | −120.056 | −2.157 |  |
| Pb 82 | −9.66 | −59.989 | −57.368 | −2.620 |  |
| Pb 81 | −9.53 | −59.803 | −57.368 | −2.434 |  |
| O 3 | −9.53 | −122.566 | −120.151 | −2.414 |  |
| O 4 | −9.50 | −122.576 | −120.151 | −2.424 |  |
| O 6 | −9.02 | −122.793 | −120.227 | −2.566 |  |
| O 5 | −8.93 | −122.641 | −120.227 | −2.414 |  |
| Pb 83 | −8.52 | −59.634 | −57.240 | −2.394 |  |
| Pb 84 | −8.48 | −59.722 | −57.240 | −2.482 |  |
| Au 73 | −8.44 | −98.138 | −95.721 | −2.417 |  |
| Au 74 | −8.40 | −98.529 | −95.721 | −2.808 |  |
| O 7 | −8.00 | −122.613 | −120.227 | −2.386 |  |
| O 8 | −7.88 | −122.625 | −120.227 | −2.398 |  |
| Pb 85 | −7.76 | −59.743 | −57.368 | −2.375 |  |
| Pb 86 | −7.76 | −59.774 | −57.368 | −2.406 |  |
| O 10 | −7.73 | −122.698 | −120.151 | −2.548 |  |
| O 9 | −7.70 | −122.573 | −120.151 | −2.422 |  |
| O 11 | −6.65 | −122.383 | −120.056 | −2.327 |  |
| O 12 | −6.64 | −122.456 | −120.056 | −2.400 |  |
| K 51 | −5.70 | −84.732 | −82.419 | −2.313 | yes |
| K 52 | −5.70 | −84.743 | −82.419 | −2.324 | yes |
| K 53 | −5.69 | −84.747 | −82.260 | −2.487 | yes |
| K 54 | −5.69 | −84.633 | −82.260 | −2.373 | yes |
| Ag 66 | −5.69 | −97.810 | −95.439 | −2.371 | yes |
| Ag 67 | −5.69 | −97.939 | −95.439 | −2.500 | yes |
| O 13 | −4.71 | −122.461 | −120.053 | −2.407 | yes |
| O 14 | −4.71 | −122.430 | −120.053 | −2.377 | yes |
| O 15 | −3.77 | −122.536 | −120.150 | −2.386 | yes |
| O 16 | −3.77 | −122.534 | −120.150 | −2.383 | yes |
| Pb 87 | −3.71 | −59.749 | −57.367 | −2.382 | yes |
| Pb 88 | −3.71 | −59.749 | −57.367 | −2.382 | yes |
| O 17 | −3.38 | −122.613 | −120.225 | −2.388 | yes |
| O 18 | −3.38 | −122.611 | −120.225 | −2.386 | yes |
| Pb 89 | −2.85 | −59.623 | −57.239 | −2.384 | yes |
| Pb 90 | −2.85 | −59.633 | −57.239 | −2.394 | yes |
| Au 75 | −2.85 | −98.104 | −95.720 | −2.384 | yes |
| Au 76 | −2.85 | −98.120 | −95.720 | −2.400 | yes |
| O 19 | −2.31 | −122.607 | −120.227 | −2.380 | yes |
| O 20 | −2.31 | −122.619 | −120.227 | −2.393 | yes |
| Pb 91 | −1.99 | −59.755 | −57.367 | −2.387 | yes |
| Pb 92 | −1.99 | −59.756 | −57.367 | −2.388 | yes |
| O 21 | −1.93 | −122.537 | −120.149 | −2.387 | yes |
| O 22 | −1.93 | −122.532 | −120.149 | −2.382 | yes |
| O 23 | −0.98 | −122.439 | −120.053 | −2.385 | yes |
| O 24 | −0.98 | −122.444 | −120.053 | −2.391 | yes |
| K 55 | 0.00 | −84.654 | −82.259 | −2.396 | yes |
| K 56 | 0.00 | −84.646 | −82.259 | −2.387 | yes |
| Ag 68 | 0.00 | −97.833 | −95.437 | −2.396 | yes |
| Ag 69 | 0.00 | −97.823 | −95.437 | −2.386 | yes |
| K 57 | 0.00 | −84.809 | −82.419 | −2.390 | yes |
| K 58 | 0.00 | −84.811 | −82.419 | −2.392 | yes |
| O 25 | 0.98 | −122.446 | −120.054 | −2.392 | yes |
| O 26 | 0.98 | −122.442 | −120.054 | −2.388 | yes |
| O 27 | 1.93 | −122.534 | −120.151 | −2.383 | yes |
| O 28 | 1.93 | −122.550 | −120.151 | −2.399 | yes |
| Pb 93 | 1.99 | −59.754 | −57.367 | −2.388 | yes |
| Pb 94 | 1.99 | −59.759 | −57.367 | −2.392 | yes |
| O 29 | 2.31 | −122.618 | −120.225 | −2.394 | yes |
| O 30 | 2.31 | −122.610 | −120.225 | −2.385 | yes |
| Au 77 | 2.85 | −98.120 | −95.720 | −2.400 | yes |
| Pb 95 | 2.85 | −59.634 | −57.239 | −2.394 | yes |
| Au 78 | 2.85 | −98.106 | −95.720 | −2.386 | yes |
| Pb 96 | 2.85 | −59.621 | −57.239 | −2.382 | yes |
| O 31 | 3.38 | −122.618 | −120.227 | −2.391 | yes |
| O 32 | 3.38 | −122.608 | −120.227 | −2.382 | yes |
| Pb 97 | 3.71 | −59.758 | −57.369 | −2.390 | yes |
| Pb 98 | 3.71 | −59.775 | −57.369 | −2.406 | yes |
| O 33 | 3.76 | −122.533 | −120.151 | −2.382 | yes |
| O 34 | 3.76 | −122.541 | −120.151 | −2.390 | yes |
| O 35 | 4.71 | −122.460 | −120.055 | −2.404 | yes |
| O 36 | 4.71 | −122.425 | −120.055 | −2.369 | yes |
| K 59 | 5.69 | −84.545 | −82.262 | −2.283 | yes |
| K 60 | 5.69 | −84.602 | −82.262 | −2.340 | yes |
| Ag 70 | 5.69 | −97.907 | −95.440 | −2.467 | yes |
| Ag 71 | 5.69 | −97.802 | −95.440 | −2.363 | yes |
| K 61 | 5.70 | −84.754 | −82.421 | −2.332 | yes |
| K 62 | 5.70 | −84.829 | −82.421 | −2.407 | yes |
| O 37 | 6.66 | −122.434 | −120.055 | −2.379 |  |
| O 38 | 6.70 | −122.360 | −120.055 | −2.305 |  |
| Pb 99 | 7.56 | −59.746 | −57.368 | −2.378 |  |
| Pb 100 | 7.59 | −59.744 | −57.368 | −2.377 |  |
| O 39 | 7.63 | −122.485 | −120.151 | −2.334 |  |
| O 40 | 7.65 | −122.552 | −120.151 | −2.400 |  |
| O 41 | 7.94 | −122.548 | −120.227 | −2.321 |  |
| O 42 | 8.05 | −122.579 | −120.227 | −2.352 |  |
| Au 79 | 8.40 | −98.438 | −95.721 | −2.717 |  |
| Au 80 | 8.47 | −98.013 | −95.721 | −2.292 |  |
| Pb 101 | 8.57 | −59.641 | −57.241 | −2.400 |  |
| Pb 102 | 8.65 | −59.562 | −57.241 | −2.321 |  |
| O 44 | 8.89 | −122.623 | −120.228 | −2.394 |  |
| O 43 | 8.93 | −122.776 | −120.228 | −2.547 |  |
| Pb 103 | 9.37 | −59.767 | −57.370 | −2.397 |  |
| O 45 | 9.42 | −122.530 | −120.151 | −2.378 |  |
| O 46 | 9.47 | −122.549 | −120.151 | −2.397 |  |
| Pb 104 | 9.48 | −59.874 | −57.370 | −2.504 |  |
| O 48 | 10.38 | −122.074 | −120.057 | −2.017 |  |
| O 47 | 10.41 | −122.370 | −120.057 | −2.313 |  |
| Ag 72 | 10.62 | −98.257 | −95.441 | −2.816 |  |
| K 64 | 11.07 | −85.607 | −82.420 | −3.187 |  |
| K 63 | 11.11 | −85.676 | −82.420 | −3.255 |  |

The 58 inner atoms' mean shift is −2.387 eV, with a scatter of 0.032 about a slope that, if it went on, would drop 0.01 eV from the middle to a side.

So the crystal's valence top lies at 2.974 + (−2.387) = 0.587 eV on the slab's zero. The ionisation energy is 3.454 − (0.587) = 2.866 eV, as the mean of 2.69 below and 3.04 above. The electron affinity is that less the gap, 2.866 − 1.760 = 1.106 eV.

At each point of the relaxation the driver returned the mean vacuum level and the held cores' mean potential, in eV.

| Point | Vacuum | Cores | Difference |
| --- | --- | --- | --- |
| 1 | 3.434 | −97.458 | 100.892 |
| 2 | 3.453 | −97.472 | 100.925 |

For both energies the error in eV is 0.032 for the inner cores' scatter, 0.013 for the field inside and 0.033 for the last step of the relaxation, which combine as √(0.032² + 0.013² + 0.033²) = 0.048. The slab's highest filled level lies 0.05 eV below the crystal's valence top. Within the atoms' spheres it is 43% O p, 20% Au d and 16% Ag d, with 5% on the 22% of the atoms that lie within 2.5 Å of the outermost. The slab's lowest empty level lies 0.52 eV below the crystal's conduction bottom. Within the atoms' spheres it is 34% O p, 16% Pb s and 12% Ag s, with 66% on the 22% of the atoms that lie within 2.5 Å of the outermost.

These are the states per eV and atom near the edges, by slices of height in Å. Energies are in eV from the crystal's valence top.

| Energy | −11.3 to −8.8 | −8.8 to −6.3 | −6.3 to −3.8 | −3.8 to −1.3 | −1.3 to 1.3 | 1.3 to 3.8 | 3.8 to 6.3 | 6.3 to 8.8 | 8.8 to 11.3 |
| --- | --- | --- | --- | --- | --- | --- | --- | --- | --- |
| −2.45 | 0.733 | 0.902 | 0.761 | 1.059 | 0.643 | 1.049 | 0.742 | 0.993 | 0.791 |
| −2.25 | 0.726 | 0.830 | 0.770 | 0.942 | 0.726 | 0.948 | 0.774 | 0.884 | 0.729 |
| −2.05 | 0.665 | 0.720 | 0.713 | 0.812 | 0.667 | 0.821 | 0.710 | 0.663 | 0.628 |
| −1.85 | 0.692 | 0.768 | 0.679 | 0.812 | 0.645 | 0.822 | 0.688 | 0.679 | 0.641 |
| −1.65 | 0.768 | 0.738 | 0.740 | 0.859 | 0.719 | 0.833 | 0.729 | 0.886 | 0.860 |
| −1.45 | 0.766 | 0.603 | 0.561 | 0.602 | 0.538 | 0.612 | 0.587 | 0.742 | 0.892 |
| −1.25 | 0.766 | 0.546 | 0.575 | 0.545 | 0.541 | 0.545 | 0.574 | 0.535 | 0.792 |
| −1.05 | 0.460 | 0.540 | 0.527 | 0.458 | 0.529 | 0.455 | 0.513 | 0.493 | 0.485 |
| −0.85 | 0.432 | 0.580 | 0.475 | 0.552 | 0.493 | 0.561 | 0.486 | 0.558 | 0.435 |
| −0.65 | 0.390 | 0.567 | 0.484 | 0.621 | 0.416 | 0.611 | 0.459 | 0.542 | 0.398 |
| −0.45 | 0.334 | 0.514 | 0.444 | 0.550 | 0.309 | 0.543 | 0.440 | 0.466 | 0.315 |
| −0.25 | 0.208 | 0.324 | 0.329 | 0.465 | 0.297 | 0.468 | 0.336 | 0.396 | 0.265 |
| −0.05 | 0.027 | 0.050 | 0.101 | 0.158 | 0.122 | 0.161 | 0.129 | 0.181 | 0.120 |
| 0.15 | 0.000 | 0.001 | 0.003 | 0.005 | 0.004 | 0.006 | 0.004 | 0.005 | 0.003 |
| 0.35 | 0.000 | 0.000 | 0.000 | 0.000 | 0.000 | 0.000 | 0.000 | 0.000 | 0.000 |
| 0.55 | 0.000 | 0.000 | 0.000 | 0.000 | 0.000 | 0.000 | 0.000 | 0.000 | 0.000 |
| 0.75 | 0.000 | 0.000 | 0.000 | 0.000 | 0.000 | 0.000 | 0.000 | 0.000 | 0.000 |
| 0.95 | 0.001 | 0.000 | 0.000 | 0.000 | 0.000 | 0.000 | 0.000 | 0.000 | 0.000 |
| 1.15 | 0.071 | 0.025 | 0.003 | 0.001 | 0.000 | 0.000 | 0.002 | 0.021 | 0.052 |
| 1.35 | 0.162 | 0.054 | 0.008 | 0.002 | 0.001 | 0.002 | 0.008 | 0.067 | 0.169 |
| 1.55 | 0.011 | 0.004 | 0.000 | 0.000 | 0.000 | 0.000 | 0.000 | 0.004 | 0.010 |
| 1.75 | 0.002 | 0.002 | 0.002 | 0.003 | 0.002 | 0.004 | 0.002 | 0.002 | 0.002 |
| 1.95 | 0.064 | 0.075 | 0.057 | 0.096 | 0.051 | 0.100 | 0.057 | 0.066 | 0.063 |
| 2.15 | 0.219 | 0.266 | 0.220 | 0.384 | 0.181 | 0.383 | 0.221 | 0.293 | 0.271 |
| 2.35 | 0.243 | 0.296 | 0.200 | 0.337 | 0.157 | 0.342 | 0.200 | 0.270 | 0.241 |
| 2.55 | 0.175 | 0.202 | 0.141 | 0.208 | 0.116 | 0.208 | 0.143 | 0.204 | 0.167 |
| 2.75 | 0.131 | 0.146 | 0.105 | 0.157 | 0.091 | 0.157 | 0.107 | 0.153 | 0.124 |
| 2.95 | 0.111 | 0.101 | 0.064 | 0.085 | 0.058 | 0.084 | 0.059 | 0.073 | 0.065 |
| 3.15 | 0.092 | 0.086 | 0.062 | 0.081 | 0.053 | 0.085 | 0.067 | 0.104 | 0.114 |
| 3.35 | 0.124 | 0.125 | 0.114 | 0.153 | 0.113 | 0.155 | 0.112 | 0.127 | 0.119 |
| 3.55 | 0.172 | 0.188 | 0.175 | 0.231 | 0.179 | 0.226 | 0.167 | 0.189 | 0.163 |
| 3.75 | 0.173 | 0.203 | 0.166 | 0.193 | 0.135 | 0.187 | 0.148 | 0.182 | 0.164 |
| 3.95 | 0.180 | 0.192 | 0.142 | 0.181 | 0.125 | 0.184 | 0.147 | 0.174 | 0.141 |
| 4.15 | 0.198 | 0.217 | 0.169 | 0.274 | 0.144 | 0.265 | 0.166 | 0.207 | 0.187 |

## Limits

The faces are clean and in vacuum. Water, adsorbates or another termination add dipoles, which would move these levels. Spin–orbit coupling is left out, and would move an edge that lies on a heavy element. (102) gives no band edges, since its slab has no gap, so the face's own states set the potential inside it.
